# Absorption with the atoms in motion: BeXe5Cl12, polymorph S42

The nominal charges in BeXe5Cl12 are Be +2, Xe +2 and Cl -1.

## Absorption with the atoms in motion, of BeXe5Cl12 in polymorph S42

Structure: S42 (P1), 36 atoms

Displacing a supercell's atoms lets light drive transitions that the static crystal forbids, by momentum or by symmetry, and it shifts and smears the allowed ones. So the independent-particle spectrum of the main supercell of 72 atoms, from the calculation of the gap against temperature, is compared at rest and as displaced for 300 K. Each is VASP's, in r²SCAN+rVV10 at the held density, on a 3×2×2 mesh of 6 distinct wave vectors, with Gaussians of 0.1 eV. It is used up to 6.58 eV, within which the empty bands cover every transition. The density comes from one wave vector and the mesh need not have the crystal's symmetry, so directions that should be alike can differ a little.

### At rest

The least gap on the mesh is 2.5788 eV. VASP printed these diagonal components:

```
  frequency dependent IMAGINARY DIELECTRIC FUNCTION (independent particle, no local field effects) density-density
     E(ev)      X         Y         Z
    1.500000    0.000000    0.000000    0.000000
    1.600000    0.000000    0.000000    0.000000
    1.700000    0.000000    0.000000    0.000000
    1.800000    0.000000    0.000000    0.000000
    1.900000    0.000000    0.000000    0.000000
    2.000000    0.000000    0.000000    0.000000
    2.100000    0.000000    0.000000    0.000000
    2.200000    0.000000    0.000000    0.000000
    2.300000    0.000000    0.000000    0.000000
    2.400000    0.000001    0.000001    0.000002
    2.500000    0.000064    0.000039    0.000103
    2.600000    0.001012    0.000834    0.002000
    2.700000    0.009252    0.011537    0.018079
    2.800000    0.042123    0.072226    0.071438
    2.900000    0.092235    0.185046    0.152211
    3.000000    0.167975    0.331676    0.249348
    3.100000    0.269712    0.433809    0.352578
    3.200000    0.508419    0.460406    0.386381
    3.300000    0.698855    0.488888    0.336406
    3.400000    0.905858    0.580998    0.371649
    3.500000    0.900379    0.871946    0.426991
    3.600000    0.879758    1.011658    0.428248
    3.700000    1.133081    1.089901    0.540322
    3.800000    1.613141    1.063316    0.779564
    3.900000    1.872458    1.011425    0.885254
    4.000000    1.796083    1.132346    0.853103
    4.100000    1.657283    1.228639    0.835109
    4.200000    1.598359    1.110676    0.892839
    4.300000    1.592384    1.124732    0.929094
    4.400000    1.583315    1.274153    0.827512
    4.500000    1.594087    1.317306    0.804049
    4.600000    1.455487    1.123676    0.720327
    4.700000    1.253219    0.872210    0.566999
    4.800000    1.107426    0.689500    0.461919
    4.900000    0.881201    0.517947    0.373441
    5.000000    0.651050    0.418696    0.297669
    5.100000    0.436537    0.285806    0.215997
    5.200000    0.337112    0.231888    0.173611
    5.300000    0.266357    0.178883    0.179136
    5.400000    0.206545    0.157995    0.195209
    5.500000    0.206219    0.247217    0.214959
    5.600000    0.266687    0.364125    0.309905
    5.700000    0.397857    0.590102    0.513118
    5.800000    0.496494    0.845990    0.579418
    5.900000    0.564697    0.816399    0.427934
    6.000000    0.854146    0.746087    0.375104
    6.100000    1.289309    0.714581    0.424035
    6.200000    1.647057    0.746367    0.458162
    6.300000    1.591539    0.818843    0.450591
    6.400000    1.508128    0.791476    0.391133
    6.500000    1.457320    0.594209    0.356080
```

### At 300 K, snapshot 2

The least gap on the mesh is 2.3005 eV. VASP printed these diagonal components:

```
  frequency dependent IMAGINARY DIELECTRIC FUNCTION (independent particle, no local field effects) density-density
     E(ev)      X         Y         Z
    1.500000    0.000000    0.000000    0.000000
    1.600000    0.000000    0.000000    0.000000
    1.700000    0.000000    0.000000    0.000000
    1.800000    0.000000    0.000000    0.000000
    1.900000    0.000000    0.000000    0.000000
    2.000000    0.000000    0.000000    0.000001
    2.100000    0.000070    0.000085    0.000161
    2.200000    0.001963    0.002823    0.005274
    2.300000    0.008975    0.013851    0.025806
    2.400000    0.012165    0.013540    0.025705
    2.500000    0.024900    0.035081    0.040742
    2.600000    0.095084    0.156612    0.133904
    2.700000    0.265691    0.340088    0.209417
    2.800000    0.586814    0.606019    0.351731
    2.900000    0.680667    0.658887    0.533964
    3.000000    0.577508    0.565454    0.589046
    3.100000    0.592998    0.647651    0.645369
    3.200000    0.770728    0.836023    0.750015
    3.300000    0.817984    0.778642    0.834190
    3.400000    1.023030    0.812634    1.001011
    3.500000    1.131006    0.915244    0.931179
    3.600000    1.038300    0.889384    0.694636
    3.700000    1.259203    1.112467    0.754494
    3.800000    1.360406    1.217060    0.832871
    3.900000    1.443665    1.158793    0.808428
    4.000000    1.430684    1.045581    0.748436
    4.100000    1.359684    0.938257    0.787986
    4.200000    1.266284    0.944372    0.827828
    4.300000    1.257432    0.985896    0.819368
    4.400000    1.143238    0.907649    0.737322
    4.500000    1.044202    0.889009    0.674372
    4.600000    0.953310    0.856757    0.587960
    4.700000    0.810739    0.687061    0.484042
    4.800000    0.695575    0.537659    0.425407
    4.900000    0.624584    0.462586    0.391187
    5.000000    0.574547    0.394438    0.378566
    5.100000    0.553681    0.360223    0.388704
    5.200000    0.601032    0.372371    0.573569
    5.300000    0.616756    0.425892    0.695326
    5.400000    0.511356    0.452998    0.529019
    5.500000    0.413119    0.395651    0.344402
    5.600000    0.428778    0.379294    0.287170
    5.700000    0.652758    0.575121    0.413901
    5.800000    0.925435    0.808920    0.565380
    5.900000    0.880902    0.747007    0.543986
    6.000000    0.896025    0.792195    0.609918
    6.100000    0.935305    0.768041    0.608888
    6.200000    0.987697    0.725713    0.529189
    6.300000    0.829643    0.600692    0.401790
    6.400000    0.671038    0.472230    0.256204
    6.500000    0.666090    0.412535    0.215927
```

### At 300 K, snapshot 4

The least gap on the mesh is 2.3166 eV. VASP printed these diagonal components:

```
  frequency dependent IMAGINARY DIELECTRIC FUNCTION (independent particle, no local field effects) density-density
     E(ev)      X         Y         Z
    1.500000    0.000000    0.000000    0.000000
    1.600000    0.000000    0.000000    0.000000
    1.700000    0.000000    0.000000    0.000000
    1.800000    0.000000    0.000000    0.000000
    1.900000    0.000000    0.000000    0.000000
    2.000000    0.000000    0.000000    0.000000
    2.100000    0.000006    0.000012    0.000038
    2.200000    0.000416    0.000635    0.001435
    2.300000    0.006298    0.008299    0.011578
    2.400000    0.030258    0.034921    0.033150
    2.500000    0.082418    0.078774    0.055986
    2.600000    0.119841    0.109345    0.092371
    2.700000    0.134473    0.131901    0.141643
    2.800000    0.277743    0.231816    0.232872
    2.900000    0.464464    0.268751    0.305233
    3.000000    0.535784    0.291928    0.326429
    3.100000    0.566842    0.365237    0.312671
    3.200000    0.639500    0.438718    0.301616
    3.300000    0.784351    0.495115    0.340273
    3.400000    0.885675    0.561802    0.374626
    3.500000    1.030829    0.688335    0.418018
    3.600000    1.394977    0.934652    0.589772
    3.700000    1.673658    0.999395    0.819943
    3.800000    1.703308    0.920223    0.860257
    3.900000    1.661313    0.865579    0.803901
    4.000000    1.621329    0.828256    0.707992
    4.100000    1.444679    0.782762    0.612819
    4.200000    1.267871    0.761434    0.617942
    4.300000    1.208949    0.763070    0.616921
    4.400000    1.075059    0.692175    0.479772
    4.500000    0.804751    0.659420    0.410970
    4.600000    0.666032    0.672072    0.393339
    4.700000    0.667152    0.618150    0.320282
    4.800000    0.679712    0.546507    0.251589
    4.900000    0.646662    0.479327    0.206627
    5.000000    0.575348    0.422102    0.189299
    5.100000    0.455200    0.332059    0.170544
    5.200000    0.338206    0.228990    0.154382
    5.300000    0.324712    0.212131    0.174015
    5.400000    0.306884    0.218655    0.213307
    5.500000    0.336405    0.251170    0.213833
    5.600000    0.400494    0.274302    0.190708
    5.700000    0.508413    0.374552    0.219930
    5.800000    0.621574    0.518217    0.285809
    5.900000    0.852642    0.582799    0.334156
    6.000000    1.033455    0.590525    0.333516
    6.100000    0.935040    0.561394    0.319280
    6.200000    1.005645    0.571267    0.300527
    6.300000    1.104772    0.592661    0.302242
    6.400000    0.987671    0.481670    0.334992
    6.500000    0.993065    0.394436    0.406959
```

### At 300 K, snapshot 6

The least gap on the mesh is 2.1406 eV. VASP printed these diagonal components:

```
  frequency dependent IMAGINARY DIELECTRIC FUNCTION (independent particle, no local field effects) density-density
     E(ev)      X         Y         Z
    1.500000    0.000000    0.000000    0.000000
    1.600000    0.000000    0.000000    0.000000
    1.700000    0.000000    0.000000    0.000000
    1.800000    0.000000    0.000000    0.000000
    1.900000    0.000017    0.000017    0.000022
    2.000000    0.000942    0.000874    0.001156
    2.100000    0.007792    0.006752    0.009145
    2.200000    0.014551    0.009036    0.015077
    2.300000    0.021688    0.010166    0.018472
    2.400000    0.044518    0.028837    0.032998
    2.500000    0.091770    0.047819    0.037461
    2.600000    0.131287    0.058517    0.039582
    2.700000    0.117727    0.071975    0.054586
    2.800000    0.224085    0.104544    0.070386
    2.900000    0.465873    0.164845    0.098409
    3.000000    0.607566    0.224468    0.118909
    3.100000    0.723590    0.309449    0.192784
    3.200000    0.907536    0.470213    0.322326
    3.300000    1.131463    0.547568    0.465056
    3.400000    1.198586    0.555394    0.625130
    3.500000    0.963897    0.528314    0.646739
    3.600000    1.025955    0.656159    0.679980
    3.700000    1.134642    0.803496    0.842962
    3.800000    1.269961    0.902070    1.026229
    3.900000    1.306372    0.942280    1.001995
    4.000000    1.398798    1.075044    0.909591
    4.100000    1.475789    1.026757    0.888156
    4.200000    1.448634    0.898008    0.843973
    4.300000    1.466972    0.869798    0.756647
    4.400000    1.436819    0.926855    0.704981
    4.500000    1.123225    0.821506    0.633918
    4.600000    0.951772    0.702665    0.591481
    4.700000    0.986333    0.701181    0.578494
    4.800000    0.811855    0.586699    0.515752
    4.900000    0.630728    0.462354    0.431888
    5.000000    0.547393    0.430820    0.362368
    5.100000    0.583882    0.445136    0.367847
    5.200000    0.556567    0.415197    0.348623
    5.300000    0.461691    0.329873    0.303209
    5.400000    0.417820    0.268761    0.232679
    5.500000    0.418576    0.253855    0.208830
    5.600000    0.455371    0.278563    0.239435
    5.700000    0.481542    0.244589    0.207115
    5.800000    0.545135    0.234276    0.201453
    5.900000    0.698393    0.292746    0.288095
    6.000000    1.084948    0.360121    0.387400
    6.100000    1.134385    0.366439    0.380867
    6.200000    1.052288    0.344684    0.403321
    6.300000    1.053775    0.306698    0.423207
    6.400000    0.844200    0.290530    0.386768
    6.500000    0.670266    0.304762    0.347922
```

### At 300 K, snapshot 8

The least gap on the mesh is 2.3589 eV. VASP printed these diagonal components:

```
  frequency dependent IMAGINARY DIELECTRIC FUNCTION (independent particle, no local field effects) density-density
     E(ev)      X         Y         Z
    1.500000    0.000000    0.000000    0.000000
    1.600000    0.000000    0.000000    0.000000
    1.700000    0.000000    0.000000    0.000000
    1.800000    0.000000    0.000000    0.000000
    1.900000    0.000000    0.000000    0.000000
    2.000000    0.000000    0.000000    0.000000
    2.100000    0.000000    0.000000    0.000000
    2.200000    0.000006    0.000023    0.000029
    2.300000    0.000148    0.000598    0.000556
    2.400000    0.001328    0.004023    0.003231
    2.500000    0.011157    0.018000    0.016472
    2.600000    0.068535    0.090403    0.067275
    2.700000    0.170041    0.241881    0.168147
    2.800000    0.234348    0.303685    0.206493
    2.900000    0.421057    0.379943    0.254248
    3.000000    0.565720    0.452874    0.330683
    3.100000    0.547382    0.476697    0.331769
    3.200000    0.647684    0.613359    0.423791
    3.300000    0.748896    0.700032    0.519248
    3.400000    0.725254    0.595094    0.410453
    3.500000    0.766371    0.640048    0.428315
    3.600000    0.831993    0.711938    0.478625
    3.700000    0.828010    0.584864    0.436994
    3.800000    0.868264    0.490945    0.428514
    3.900000    0.894183    0.493050    0.444369
    4.000000    0.929967    0.560763    0.450369
    4.100000    0.966513    0.628899    0.474986
    4.200000    1.122136    0.750444    0.530944
    4.300000    1.274391    0.903261    0.634562
    4.400000    1.292865    0.916924    0.711159
    4.500000    1.444298    0.962376    0.767872
    4.600000    1.497684    1.020244    0.842103
    4.700000    1.288595    0.896854    0.787451
    4.800000    1.123635    0.803540    0.571407
    4.900000    0.992407    0.713686    0.479758
    5.000000    0.804778    0.561481    0.412511
    5.100000    0.596068    0.444109    0.325912
    5.200000    0.514043    0.416611    0.333924
    5.300000    0.452632    0.416341    0.340299
    5.400000    0.406618    0.413173    0.300330
    5.500000    0.315396    0.414753    0.250429
    5.600000    0.295994    0.477163    0.214269
    5.700000    0.355469    0.474718    0.211293
    5.800000    0.497815    0.525017    0.223243
    5.900000    0.859517    0.845559    0.271818
    6.000000    1.082087    1.062791    0.347661
    6.100000    1.015317    1.039809    0.391238
    6.200000    0.901969    0.967048    0.378429
    6.300000    0.808696    0.773926    0.291404
    6.400000    0.786894    0.838490    0.287296
    6.500000    0.669018    0.739987    0.242624
```

### The onset and the weight

VASP's data file has the same curves more finely. Averaged over the three directions, over steps of 0.02 eV, and over each pair of arrangements, they are:

```
E (eV), at rest, snapshots 2 and 4, snapshots 6 and 8
1.94 0.0000 0.0000 0.0001
1.96 0.0000 0.0000 0.0001
1.98 0.0000 0.0000 0.0003
2.00 0.0000 0.0000 0.0005
2.02 0.0000 0.0000 0.0009
2.04 0.0000 0.0000 0.0014
2.06 0.0000 0.0000 0.0022
2.08 0.0000 0.0000 0.0030
2.10 0.0000 0.0001 0.0039
2.12 0.0000 0.0001 0.0048
2.14 0.0000 0.0003 0.0056
2.16 0.0000 0.0007 0.0061
2.18 0.0000 0.0012 0.0063
2.20 0.0000 0.0021 0.0064
2.22 0.0000 0.0034 0.0065
2.24 0.0000 0.0052 0.0067
2.26 0.0000 0.0074 0.0070
2.28 0.0000 0.0098 0.0077
2.30 0.0000 0.0125 0.0086
2.32 0.0000 0.0151 0.0100
2.34 0.0000 0.0176 0.0118
2.36 0.0000 0.0200 0.0139
2.38 0.0000 0.0224 0.0164
2.40 0.0000 0.0250 0.0192
2.42 0.0000 0.0282 0.0221
2.44 0.0000 0.0322 0.0253
2.46 0.0000 0.0375 0.0287
2.48 0.0000 0.0444 0.0326
2.50 0.0001 0.0531 0.0372
2.52 0.0001 0.0637 0.0426
2.54 0.0002 0.0760 0.0491
2.56 0.0005 0.0895 0.0568
2.58 0.0008 0.1036 0.0658
2.60 0.0013 0.1178 0.0760
2.62 0.0022 0.1320 0.0874
2.64 0.0035 0.1465 0.0998
2.66 0.0056 0.1624 0.1126
2.68 0.0087 0.1811 0.1254
2.70 0.0131 0.2042 0.1373
2.72 0.0190 0.2325 0.1481
2.74 0.0268 0.2661 0.1580
2.76 0.0367 0.3036 0.1675
2.78 0.0485 0.3429 0.1780
2.80 0.0620 0.3809 0.1908
2.82 0.0769 0.4149 0.2067
2.84 0.0927 0.4428 0.2261
2.86 0.1090 0.4636 0.2485
2.88 0.1258 0.4774 0.2727
2.90 0.1432 0.4850 0.2973
2.92 0.1618 0.4878 0.3209
2.94 0.1817 0.4873 0.3419
2.96 0.2033 0.4849 0.3596
2.98 0.2262 0.4824 0.3732
3.00 0.2497 0.4812 0.3832
3.02 0.2727 0.4824 0.3904
3.04 0.2946 0.4869 0.3967
3.06 0.3149 0.4951 0.4041
3.08 0.3338 0.5068 0.4150
3.10 0.3521 0.5220 0.4306
3.12 0.3707 0.5400 0.4513
3.14 0.3904 0.5603 0.4765
3.16 0.4110 0.5818 0.5047
3.18 0.4319 0.6031 0.5344
3.20 0.4516 0.6225 0.5641
3.22 0.4685 0.6387 0.5930
3.24 0.4819 0.6510 0.6202
3.26 0.4918 0.6600 0.6453
3.28 0.4998 0.6672 0.6673
3.30 0.5083 0.6753 0.6850
3.32 0.5199 0.6868 0.6973
3.34 0.5370 0.7033 0.7032
3.36 0.5601 0.7249 0.7023
3.38 0.5884 0.7502 0.6956
3.40 0.6195 0.7763 0.6849
3.42 0.6505 0.8005 0.6729
3.44 0.6786 0.8204 0.6627
3.46 0.7020 0.8350 0.6567
3.48 0.7199 0.8451 0.6566
3.50 0.7328 0.8524 0.6626
3.52 0.7417 0.8593 0.6738
3.54 0.7481 0.8682 0.6883
3.56 0.7541 0.8811 0.7039
3.58 0.7618 0.8995 0.7184
3.60 0.7736 0.9240 0.7306
3.62 0.7910 0.9548 0.7402
3.64 0.8150 0.9907 0.7478
3.66 0.8453 1.0295 0.7547
3.68 0.8811 1.0682 0.7625
3.70 0.9213 1.1027 0.7720
3.72 0.9653 1.1297 0.7835
3.74 1.0121 1.1471 0.7965
3.76 1.0603 1.1546 0.8096
3.78 1.1078 1.1541 0.8214
3.80 1.1516 1.1489 0.8308
3.82 1.1890 1.1423 0.8372
3.84 1.2181 1.1365 0.8410
3.86 1.2383 1.1321 0.8430
3.88 1.2504 1.1283 0.8446
3.90 1.2561 1.1235 0.8472
3.92 1.2577 1.1163 0.8515
3.94 1.2574 1.1062 0.8582
3.96 1.2571 1.0935 0.8670
3.98 1.2582 1.0790 0.8771
4.00 1.2605 1.0637 0.8874
4.02 1.2630 1.0482 0.8964
4.04 1.2636 1.0327 0.9032
4.06 1.2603 1.0173 0.9074
4.08 1.2523 1.0022 0.9095
4.10 1.2402 0.9878 0.9102
4.12 1.2263 0.9746 0.9108
4.14 1.2136 0.9635 0.9127
4.16 1.2044 0.9552 0.9167
4.18 1.2003 0.9500 0.9233
4.20 1.2008 0.9478 0.9325
4.22 1.2045 0.9479 0.9434
4.24 1.2092 0.9490 0.9550
4.26 1.2130 0.9495 0.9662
4.28 1.2150 0.9476 0.9761
4.30 1.2154 0.9416 0.9842
4.32 1.2152 0.9304 0.9905
4.34 1.2158 0.9136 0.9951
4.36 1.2182 0.8917 0.9982
4.38 1.2225 0.8662 0.9993
4.40 1.2284 0.8393 0.9981
4.42 1.2346 0.8134 0.9940
4.44 1.2401 0.7906 0.9871
4.46 1.2435 0.7721 0.9781
4.48 1.2434 0.7580 0.9683
4.50 1.2381 0.7472 0.9590
4.52 1.2260 0.7380 0.9512
4.54 1.2060 0.7286 0.9455
4.56 1.1775 0.7176 0.9413
4.58 1.1414 0.7040 0.9380
4.60 1.0996 0.6881 0.9342
4.62 1.0549 0.6705 0.9288
4.64 1.0102 0.6520 0.9207
4.66 0.9683 0.6334 0.9089
4.68 0.9306 0.6153 0.8931
4.70 0.8977 0.5979 0.8729
4.72 0.8686 0.5813 0.8489
4.74 0.8414 0.5654 0.8218
4.76 0.8139 0.5502 0.7931
4.78 0.7846 0.5360 0.7639
4.80 0.7528 0.5228 0.7356
4.82 0.7191 0.5106 0.7088
4.84 0.6847 0.4993 0.6840
4.86 0.6512 0.4887 0.6610
4.88 0.6198 0.4785 0.6393
4.90 0.5910 0.4685 0.6185
4.92 0.5642 0.4587 0.5982
4.94 0.5384 0.4491 0.5780
4.96 0.5123 0.4399 0.5580
4.98 0.4849 0.4311 0.5385
5.00 0.4557 0.4224 0.5200
5.02 0.4252 0.4136 0.5032
5.04 0.3943 0.4044 0.4886
5.06 0.3644 0.3949 0.4768
5.08 0.3370 0.3854 0.4676
5.10 0.3130 0.3769 0.4606
5.12 0.2931 0.3703 0.4551
5.14 0.2773 0.3668 0.4501
5.16 0.2650 0.3671 0.4447
5.18 0.2555 0.3711 0.4384
5.20 0.2476 0.3782 0.4308
5.22 0.2401 0.3870 0.4220
5.24 0.2323 0.3957 0.4126
5.26 0.2242 0.4028 0.4029
5.28 0.2160 0.4070 0.3933
5.30 0.2082 0.4079 0.3840
5.32 0.2014 0.4054 0.3750
5.34 0.1959 0.3998 0.3662
5.36 0.1915 0.3919 0.3575
5.38 0.1884 0.3824 0.3487
5.40 0.1867 0.3720 0.3399
5.42 0.1872 0.3614 0.3315
5.44 0.1907 0.3512 0.3237
5.46 0.1978 0.3417 0.3172
5.48 0.2088 0.3331 0.3127
5.50 0.2229 0.3259 0.3105
5.52 0.2390 0.3203 0.3109
5.54 0.2560 0.3168 0.3136
5.56 0.2736 0.3162 0.3179
5.58 0.2923 0.3193 0.3226
5.60 0.3139 0.3272 0.3267
5.62 0.3401 0.3406 0.3293
5.64 0.3724 0.3606 0.3303
5.66 0.4109 0.3873 0.3300
5.68 0.4544 0.4201 0.3293
5.70 0.5003 0.4576 0.3292
5.72 0.5449 0.4972 0.3309
5.74 0.5841 0.5360 0.3352
5.76 0.6143 0.5709 0.3429
5.78 0.6330 0.5994 0.3548
5.80 0.6400 0.6204 0.3715
5.82 0.6370 0.6341 0.3940
5.84 0.6278 0.6421 0.4229
5.86 0.6167 0.6469 0.4581
5.88 0.6077 0.6512 0.4986
5.90 0.6034 0.6571 0.5427
5.92 0.6048 0.6657 0.5877
5.94 0.6119 0.6769 0.6305
5.96 0.6237 0.6892 0.6682
5.98 0.6395 0.7006 0.6985
6.00 0.6587 0.7090 0.7203
6.02 0.6813 0.7126 0.7332
6.04 0.7078 0.7109 0.7380
6.06 0.7383 0.7049 0.7362
6.08 0.7725 0.6965 0.7300
6.10 0.8093 0.6881 0.7213
6.12 0.8465 0.6820 0.7119
6.14 0.8814 0.6795 0.7028
6.16 0.9112 0.6804 0.6939
6.18 0.9343 0.6835 0.6848
6.20 0.9501 0.6865 0.6745
6.22 0.9592 0.6871 0.6628
6.24 0.9628 0.6832 0.6496
6.26 0.9623 0.6737 0.6357
6.28 0.9590 0.6585 0.6221
6.30 0.9535 0.6384 0.6097
6.32 0.9464 0.6154 0.5993
6.34 0.9374 0.5915 0.5909
6.36 0.9264 0.5688 0.5843
6.38 0.9129 0.5494 0.5785
6.40 0.8968 0.5343 0.5722
6.42 0.8784 0.5241 0.5639
6.44 0.8587 0.5184 0.5522
6.46 0.8391 0.5161 0.5365
6.48 0.8204 0.5154 0.5172
6.50 0.8025 0.5147 0.4958
6.52 0.7843 0.5126 0.4740
6.54 0.7636 0.5083 0.4538
```

Each is summed from zero, a row standing for 0.01 eV on either side, and the table gives the photon energy by which the area reaches each value. Areas are used since the mesh leaves spikes in the curve itself.

| Area under ε₂ from zero (eV) | Reached at rest by (eV) | At 300 K, snapshots 2 and 4 (eV) | At 300 K, snapshots 6 and 8 (eV) | Shift (meV) |
| --- | --- | --- | --- | --- |
| 0.01 | 2.869 | 2.555 | 2.587 | −298 ± 16 |
| 0.03 | 2.986 | 2.699 | 2.755 | −259 ± 28 |
| 0.1 | 3.191 | 2.892 | 3.009 | −240 ± 58 |
| 0.3 | 3.532 | 3.264 | 3.373 | −214 ± 55 |
| 1 | 4.172 | 3.996 | 4.239 | −54 ± 121 |

The area in each window, in eV, shows how the motion changes the absorption there.

| Window (eV) | At rest | At 300 K |
| --- | --- | --- |
| 2.0 to 2.5 | 0.0000 | 0.0059 ± 0.0004 |
| 2.5 to 3.0 | 0.0335 | 0.1185 ± 0.0274 |
| 3.0 to 3.5 | 0.2428 | 0.3074 ± 0.0187 |
| 3.5 to 4.0 | 0.5102 | 0.4610 ± 0.0655 |
| 4.0 to 4.5 | 0.6139 | 0.4688 ± 0.0068 |
| 4.5 to 5.0 | 0.4197 | 0.3383 ± 0.0521 |
| 5.0 to 5.5 | 0.1276 | 0.1966 ± 0.0058 |
| 5.5 to 6.0 | 0.2497 | 0.2326 ± 0.0248 |
| 6.0 to 6.5 | 0.4355 | 0.3182 ± 0.0020 |

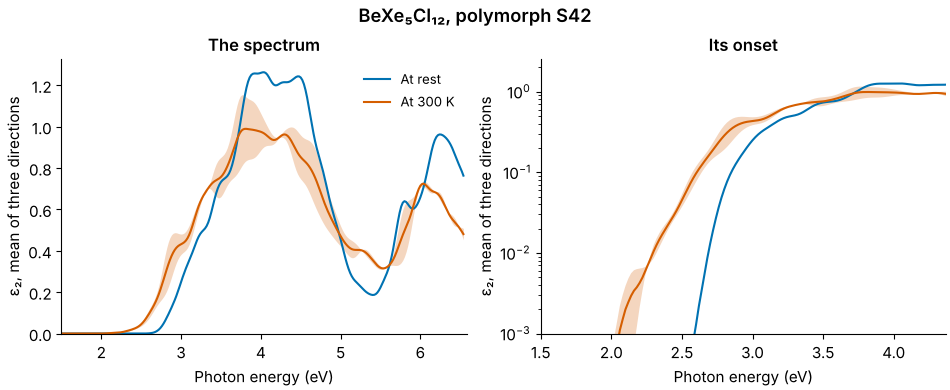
The imaginary part of the permittivity in a supercell of 72 atoms of PET-MAD's structure, at rest and displaced as at 300 K, on a linear and a logarithmic scale. The shading spans the two pairs of arrangements. Both curves have the same Gaussian smearing of 0.1 eV.

### Limits

Both curves are for PET-MAD's version of the structure, and not DFT's. At rest its gap is 2.58 eV where DFT's structure has 2.76 eV, and DFT's root mean square force on it is 0.07 eV/Å. So its band edges and its spectrum at rest differ from the polymorph's own, which no bar covers.

The mesh's least gap at rest is 2.58 eV, against 2.58 eV at the wave vectors where the gap's shift is followed. A mesh this coarse can leave false peaks in either curve, and no finer one was tried.

The smallest areas can follow the smearing's tail and each arrangement's outermost levels, whose least gaps on the mesh are 2.30, 2.32, 2.14 and 2.36 eV. Those depend on the supercell's size, so these shifts aren't the gap's.

Electrons and holes don't interact, the gap is that of r²SCAN+rVV10, and spin–orbit coupling, thermal expansion and polar waves longer than the supercell are left out.

The bars are half the difference between two pairs of arrangements, and at least one in the last digit. They cover sampling alone, and two pairs can agree by chance.

The arrangements are snapshots of classical dynamics in PET-MAD, with no zero-point motion. The farthest that an atom lies from its site in each is 1.77, 2.54, 2.85 and 2.52 Å.

### Wall time and hardware

VASP, r²SCAN+rVV10, self-consistent density and optical spectrum of a supercell of 72 atoms: 27 min of wall time in one run, on 60 virtual x86-64 CPUs of shared hosts, with one rank on each or on every other one
VASP, r²SCAN+rVV10, self-consistent density and optical spectrum of a supercell of 72 atoms: a median of 23 min of wall time each (19 to 38 over 4 runs, to the nearest minute), on 16 virtual x86-64 CPUs of shared hosts
